# Adsorption of small molecules: Yb4Pb3Se3N12, polymorph S42

The nominal charges in Yb4Pb3Se3N12 are Yb +3, Pb +4, Se +4 and N -3.

## Set-up

The slabs are cut from polymorph S42, as DFT relaxed it. Its indices are those of the surface energies.

The adsorption energy is E = E_both − E_slab − E_molecule, which is negative where the molecule binds. It bears on how the crystal takes to air, and on its use as a sensor or a catalyst.

The face is (001), on its best cut. It is the upper side of the (001) slab, whose other side differs and isn't searched. It is in a slab of 88 atoms whose surface cell is 7.81 by 9.40 Å at 90.1°, with one molecule in it. The sites are searched in PET-MAD, an open machine-learned potential trained on r²SCAN, with the D3 dispersion correction added. In each try the molecule is turned at random, lowered at a random place until it touches, and relaxed together with 8 of the slab's atoms. Those over 4 Å under the top are held. So are the magnetic atoms and their nearest neighbours, out to 1.15 times each one's shortest distance, where PET-OMat had relaxed them, since PET-MAD has no spin. Any binding to them is therefore unsure, in either direction. Water is also started split, as OH and H. A molecule counts as split if its own bonds have changed. After each try the molecule is taken away and the face relaxed again. If that lies over 0.05 eV under the clean face, the molecule has also set off a change of the face, and E_slab is the changed face's energy. A try doesn't count if it gains over 6 eV, if it only swaps an H with the slab, or if the molecule or a piece of it ends over 4.5 Å from the slab.

## The search

PET-MAD returned −587.3837 eV for the clean slab, and the following for the molecules alone.

| Molecule | Energy (eV) | Bonds (Å) |
| --- | --- | --- |
| H₂O | −15.3019 | O–H 0.96, O–H 0.96 |
| CO₂ | −24.7570 | C–O 1.16, C–O 1.16 |
| CO | −16.0395 | O–C 1.13 |
| NH₃ | −20.7768 | N–H 1.01, N–H 1.01, N–H 1.01 |

### H₂O

The contacts are the shortest distance from each of the molecule's elements to the slab, and name the molecule's atom first. The height is its mean above the face's outermost atom.

| Started | Ended | Energy (eV) | E_slab (eV) | Adsorption energy (eV) | Its bonds (Å) | Closest contacts (Å) | Height (Å) | Face's largest move (Å) | Counts |
| --- | --- | --- | --- | --- | --- | --- | --- | --- | --- |
| whole | whole | −602.9901 | −587.3837 | −0.304 | O–H 0.96, O–H 0.97 | H–Se 2.59, O–Pb 3.05 | 2.59 | 0.05 | yes |
| whole | whole | −602.9891 | −587.3837 | −0.303 | O–H 0.96, O–H 0.96 | H–Se 2.70, O–Pb 3.09 | 2.53 | 0.05 | yes |
| whole | whole | −602.9887 | −587.3837 | −0.303 | O–H 0.96, O–H 0.97 | H–Se 2.62, O–Pb 3.08 | 2.63 | 0.06 | yes |
| whole | whole | −602.9881 | −587.3837 | −0.302 | O–H 0.96, O–H 0.96 | H–Se 2.67, O–Pb 3.12 | 2.82 | 0.07 | yes |
| whole | whole | −602.9872 | −587.3837 | −0.301 | O–H 0.96, O–H 0.96 | H–Se 2.66, O–Pb 3.12 | 2.48 | 0.04 | yes |
| whole | whole | −602.9856 | −587.3837 | −0.300 | O–H 0.96, O–H 0.97 | H–Se 2.59, O–Pb 3.11 | 2.83 | 0.07 | yes |
| whole | whole | −602.9846 | −587.3837 | −0.299 | O–H 0.96, O–H 0.96 | H–Se 2.83, O–Pb 3.09 | 2.70 | 0.06 | yes |
| whole | whole | −602.9845 | −587.3837 | −0.299 | O–H 0.96, O–H 0.97 | H–Se 2.57, O–Pb 3.07 | 2.79 | 0.05 | yes |
| split | whole | −602.9844 | −587.3837 | −0.299 | O–H 0.96, O–H 0.97 | H–Se 2.57, O–Pb 3.08 | 2.74 | 0.05 | yes |
| whole | whole | −602.9826 | −587.3837 | −0.297 | O–H 0.96, O–H 0.97 | H–Se 2.57, O–Pb 3.11 | 2.77 | 0.07 | yes |
| whole | whole | −602.9803 | −587.3837 | −0.295 | O–H 0.96, O–H 0.97 | H–Se 2.52, O–Pb 3.14 | 2.78 | 0.05 | yes |
| whole | whole | −602.9735 | −587.3837 | −0.288 | O–H 0.96, O–H 0.96 | H–Se 2.85, O–Pb 3.14 | 2.76 | 0.07 | yes |
| whole | whole | −602.9681 | −587.3837 | −0.282 | O–H 0.96, O–H 0.97 | H–Se 2.68, O–Pb 3.04 | 2.85 | 0.05 | yes |
| whole | whole | −602.9580 | −587.3837 | −0.272 | O–H 0.96, O–H 0.97 | H–Se 2.60, O–Pb 3.05 | 2.81 | 0.05 | yes |
| split | whole | −602.9453 | −587.3837 | −0.260 | O–H 0.96, O–H 0.97 | H–Se 2.62, O–Pb 3.10 | 2.84 | 0.06 | yes |
| whole | whole | −602.8940 | −587.3837 | −0.208 | O–H 0.96, O–H 0.97 | H–Se 2.44, O–Se 3.40 | 3.19 | 0.03 | yes |
| split | split | −601.3045 | −587.3837 | 1.381 | O–H 0.97 | H–Se 1.47, O–Pb 2.16 | 1.36 | 0.45 | yes |
| split | split | −601.2630 | −587.3837 | 1.423 | O–H 0.97 | H–Se 1.47, O–Se 1.90 | 1.65 | 0.11 | yes |
| split | split | −601.2623 | −587.3837 | 1.423 | O–H 0.97 | H–Se 1.47, O–Se 1.91 | 1.67 | 0.15 | yes |
| split | split | −601.2609 | −587.3837 | 1.425 | O–H 0.97 | H–Se 1.47, O–Se 1.91 | 1.67 | 0.12 | yes |
| split | split | −601.2059 | −587.3837 | 1.480 | O–H 0.96 | H–Se 1.47, O–Se 1.91 | 1.74 | 0.14 | yes |
| split | split | −601.2051 | −587.3837 | 1.481 | O–H 0.96 | H–Se 1.47, O–Se 1.91 | 1.75 | 0.13 | yes |
| split | split | −601.2044 | −587.3837 | 1.481 | O–H 0.96 | H–Se 1.47, O–Se 1.91 | 1.73 | 0.15 | yes |
| split | split | −601.2042 | −587.3837 | 1.481 | O–H 0.96 | H–Se 1.47, O–Se 1.91 | 1.73 | 0.12 | yes |
| split | split | −601.2031 | −587.3837 | 1.483 | O–H 0.96 | H–Se 1.47, O–Se 1.91 | 1.74 | 0.14 | yes |
| split | split | −601.0745 | −587.3837 | 1.611 | O–H 0.97 | H–Se 1.62, O–Pb 2.25 | 1.87 | 0.36 | yes, though still falling |
| split | split | −600.8654 | −587.3837 | 1.820 | O–H 0.96 | H–Se 1.53, O–Pb 2.12 | 0.69 | 1.38 | yes, though still falling |
| split | split | −600.0956 | −587.3837 | 2.590 | O–H 0.97 | H–Pb 1.76, O–Se 1.89 | 1.44 | 0.39 | yes |

### CO₂

| Started | Ended | Energy (eV) | E_slab (eV) | Adsorption energy (eV) | Its bonds (Å) | Closest contacts (Å) | Height (Å) | Face's largest move (Å) | Counts |
| --- | --- | --- | --- | --- | --- | --- | --- | --- | --- |
| whole | whole | −612.4842 | −587.3837 | −0.343 | C–O 1.16, C–O 1.16 | O–Pb 3.43, C–Se 3.63 | 3.19 | 0.03 | yes |
| whole | whole | −612.4736 | −587.3837 | −0.333 | C–O 1.16, C–O 1.16 | C–Se 3.54, O–Pb 3.57 | 3.25 | 0.03 | yes |
| whole | whole | −612.4723 | −587.3837 | −0.332 | C–O 1.16, C–O 1.16 | C–Se 3.35, O–Se 3.56 | 3.28 | 0.04 | yes |
| whole | whole | −612.4703 | −587.3837 | −0.330 | C–O 1.16, C–O 1.16 | C–Se 3.54, O–Se 3.66 | 3.29 | 0.03 | yes |
| whole | whole | −612.4668 | −587.3837 | −0.326 | C–O 1.16, C–O 1.16 | O–Pb 3.43, C–Se 3.61 | 3.29 | 0.04 | yes |
| whole | whole | −612.4660 | −587.3837 | −0.325 | C–O 1.16, C–O 1.16 | O–Pb 3.32, C–Pb 3.78 | 3.30 | 0.05 | yes |
| whole | whole | −612.4653 | −587.3837 | −0.325 | C–O 1.16, C–O 1.16 | O–Pb 3.44, C–Se 3.70 | 3.33 | 0.03 | yes |
| whole | whole | −612.4609 | −587.3837 | −0.320 | C–O 1.16, C–O 1.16 | O–Pb 3.56, C–Se 3.69 | 3.33 | 0.03 | yes |
| whole | whole | −612.4605 | −587.3837 | −0.320 | C–O 1.16, C–O 1.16 | O–Pb 3.48, C–Se 3.60 | 3.33 | 0.03 | yes |
| whole | whole | −612.4554 | −587.3837 | −0.315 | C–O 1.16, C–O 1.16 | O–Pb 3.45, C–Pb 3.79 | 3.37 | 0.03 | yes |
| whole | whole | −612.4475 | −587.3837 | −0.307 | C–O 1.16, C–O 1.16 | C–Se 3.46, O–Pb 3.57 | 3.35 | 0.03 | yes |
| whole | whole | −612.4474 | −587.3837 | −0.307 | C–O 1.16, C–O 1.16 | O–Pb 3.56, C–Pb 3.73 | 3.52 | 0.06 | yes |
| whole | whole | −612.4379 | −587.3837 | −0.297 | C–O 1.16, C–O 1.16 | C–Se 3.38, O–Se 3.58 | 3.33 | 0.03 | yes |
| whole | whole | −612.4271 | −587.3837 | −0.286 | C–O 1.16, C–O 1.16 | O–Pb 3.36, C–Pb 3.87 | 3.75 | 0.03 | yes |

### CO

| Started | Ended | Energy (eV) | E_slab (eV) | Adsorption energy (eV) | Its bonds (Å) | Closest contacts (Å) | Height (Å) | Face's largest move (Å) | Counts |
| --- | --- | --- | --- | --- | --- | --- | --- | --- | --- |
| whole | whole | −603.5796 | −587.3837 | −0.156 | O–C 1.13 | C–Se 3.66, O–Se 3.96 | 3.42 | 0.03 | yes |
| whole | whole | −603.5763 | −587.3837 | −0.153 | O–C 1.13 | C–Pb 3.49, O–Se 4.15 | 3.41 | 0.03 | yes |
| whole | whole | −603.5758 | −587.3837 | −0.153 | O–C 1.13 | C–Pb 3.53, O–Pb 4.21 | 3.50 | 0.05 | yes |
| whole | whole | −603.5734 | −587.3837 | −0.150 | O–C 1.13 | C–Se 3.69, O–Se 4.16 | 3.53 | 0.03 | yes |
| whole | whole | −603.5683 | −587.3837 | −0.145 | O–C 1.13 | C–Se 3.77, O–Pb 4.11 | 3.52 | 0.04 | yes |
| whole | whole | −603.5674 | −587.3837 | −0.144 | O–C 1.13 | C–Se 3.56, O–Se 3.90 | 3.42 | 0.02 | yes |
| whole | whole | −603.5581 | −587.3837 | −0.135 | O–C 1.13 | C–Pb 3.49, O–Se 4.15 | 3.59 | 0.03 | yes |
| whole | whole | −603.5579 | −587.3837 | −0.135 | O–C 1.13 | C–Se 3.68, O–Pb 3.87 | 3.50 | 0.04 | yes |
| whole | whole | −603.5575 | −587.3837 | −0.134 | O–C 1.13 | C–Pb 3.55, O–Se 3.90 | 3.30 | 0.04 | yes |
| whole | whole | −603.5480 | −587.3837 | −0.125 | O–C 1.13 | O–Pb 3.74, C–Pb 3.88 | 3.65 | 0.03 | yes |
| whole | whole | −603.5478 | −587.3837 | −0.125 | O–C 1.13 | C–Se 3.38, O–Se 3.74 | 3.43 | 0.03 | yes |
| whole | whole | −603.5478 | −587.3837 | −0.125 | O–C 1.13 | C–Se 3.43, O–Se 3.76 | 3.48 | 0.04 | yes |
| whole | whole | −603.5452 | −587.3837 | −0.122 | O–C 1.13 | C–Pb 3.65, O–Se 4.00 | 3.46 | 0.05 | yes |
| whole | whole | −603.5348 | −587.3837 | −0.112 | O–C 1.13 | C–Se 3.43, O–Se 3.82 | 3.40 | 0.02 | yes |

### NH₃

| Started | Ended | Energy (eV) | E_slab (eV) | Adsorption energy (eV) | Its bonds (Å) | Closest contacts (Å) | Height (Å) | Face's largest move (Å) | Counts |
| --- | --- | --- | --- | --- | --- | --- | --- | --- | --- |
| whole | whole | −608.5452 | −587.3837 | −0.385 | N–H 1.01, N–H 1.01, N–H 1.01 | N–Pb 2.97, H–Se 3.20 | 3.00 | 0.06 | yes |
| whole | whole | −608.5395 | −587.3837 | −0.379 | N–H 1.01, N–H 1.01, N–H 1.01 | N–Pb 2.96, H–Se 3.12 | 3.02 | 0.05 | yes |
| whole | whole | −608.5386 | −587.3837 | −0.378 | N–H 1.01, N–H 1.01, N–H 1.01 | N–Pb 2.94, H–Se 3.17 | 3.01 | 0.05 | yes |
| whole | whole | −608.5382 | −587.3837 | −0.378 | N–H 1.01, N–H 1.01, N–H 1.01 | N–Pb 2.90, H–Pb 3.34 | 3.07 | 0.06 | yes |
| whole | whole | −608.5381 | −587.3837 | −0.378 | N–H 1.01, N–H 1.01, N–H 1.01 | N–Pb 2.88, H–Pb 3.33 | 3.05 | 0.06 | yes |
| whole | whole | −608.5379 | −587.3837 | −0.377 | N–H 1.01, N–H 1.01, N–H 1.01 | N–Pb 2.93, H–Se 3.11 | 3.01 | 0.05 | yes |
| whole | whole | −608.5375 | −587.3837 | −0.377 | N–H 1.01, N–H 1.01, N–H 1.01 | N–Pb 2.90, H–Se 3.23 | 3.01 | 0.05 | yes |
| whole | whole | −608.5332 | −587.3837 | −0.373 | N–H 1.01, N–H 1.01, N–H 1.01 | N–Pb 2.90, H–Pb 3.26 | 3.07 | 0.05 | yes |
| whole | whole | −608.4175 | −587.3837 | −0.257 | N–H 1.01, N–H 1.01, N–H 1.01 | H–Se 2.91, N–Pb 3.74 | 3.01 | 0.04 | yes |
| whole | whole | −608.3754 | −587.3837 | −0.215 | N–H 1.01, N–H 1.01, N–H 1.01 | H–Se 2.84, N–Pb 3.73 | 3.11 | 0.04 | yes |
| whole | whole | −608.3751 | −587.3837 | −0.215 | N–H 1.01, N–H 1.01, N–H 1.01 | H–Se 2.79, N–Se 3.79 | 3.38 | 0.03 | yes |
| whole | whole | −608.3464 | −587.3837 | −0.186 | N–H 1.01, N–H 1.01, N–H 1.01 | H–Se 2.69, N–Se 3.70 | 3.58 | 0.06 | yes |
| whole | whole | −608.3432 | −587.3837 | −0.183 | N–H 1.01, N–H 1.01, N–H 1.01 | H–Se 3.01, N–Se 3.77 | 3.26 | 0.04 | yes |
| whole | whole | −608.3395 | −587.3837 | −0.179 | N–H 1.01, N–H 1.01, N–H 1.01 | H–Se 2.74, N–Se 3.68 | 3.39 | 0.04 | yes |

For the most strongly bound try, NH₃, E = −608.5452 − (−587.3837) − (−20.7768) = −0.385 eV. The whole search took 7 minutes on a machine with 60 CPU cores.

## Result

| Molecule | PET-MAD (eV) | Closest contacts (Å) |
| --- | --- | --- |
| NH₃ | −0.38 | N–Pb 2.97, H–Se 3.20 |
| CO₂ | −0.34 | O–Pb 3.43, C–Se 3.63 |
| H₂O | −0.30 | H–Se 2.59, O–Pb 3.05 |
| CO | −0.16 | C–Se 3.66, O–Se 3.96 |
| H₂O, split | 1.38 | H–Se 1.47, O–Pb 2.16 |

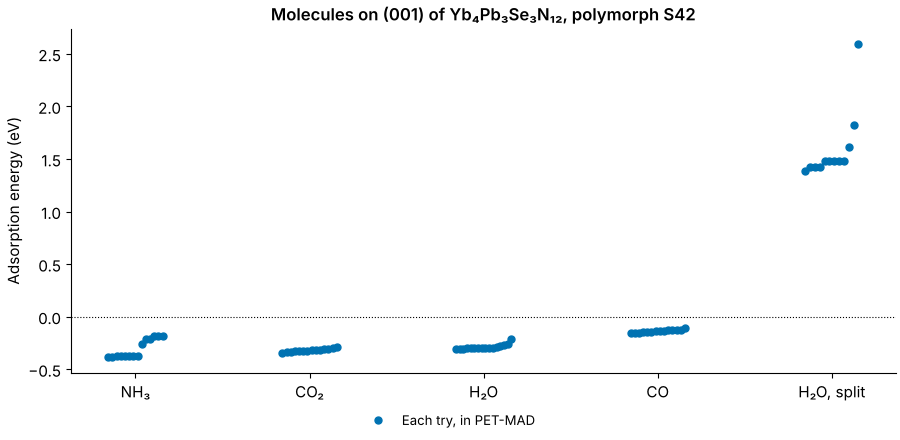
The adsorption energy at the end of each try that counts. Below zero the molecule is bound.

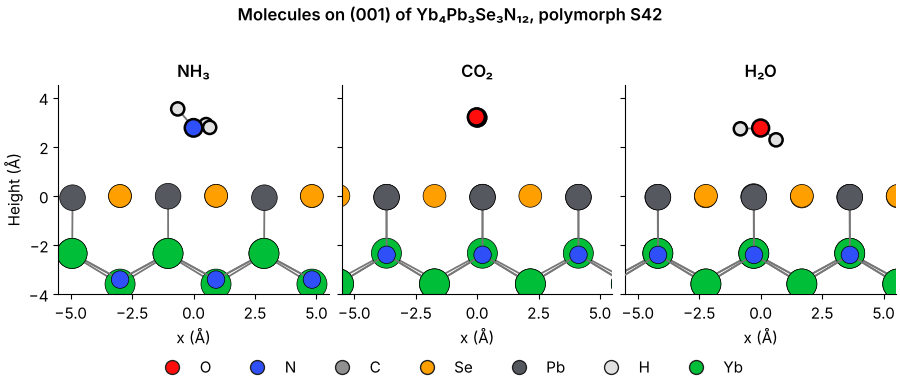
The geometries of the most strongly bound molecules in PET-MAD, seen along y, with a slice of the slab 7.2 Å deep. The molecule's atoms have heavy outlines and are drawn in front, and heights are from the face's outermost atom, which can lie outside the slice.

## Limits

These are static energies at 0 K for one molecule in each cell, with no zero-point energy or entropy. No barrier to splitting was calculated, and a search from random starts can miss the lowest site. Molecules with a spin, such as O₂, were left out, as PET-MAD has none. CO₂ was only started straight, and its lowest try stayed nearly so. Bent and bonded to the face, it might bind far more strongly. Spin–orbit coupling is left out, though it is strong in Pb. No try has a value in DFT, so these have no error bar.

## Warnings and later runs

These are from the report's output for this calculation, and apply here too.

This face's cut was chosen by a relaxation that ran away and was cut short. Molecules may bind quite differently to another cut of it.

PET-MAD usually overbinds CO₂. On other faces, DFT bound it more weakly in 95% of 257 checks, by a median of 0.15 eV, or 28%.
